# The orderings of Zn4Cu5Si2 on framework F2

Zn4Cu5Si2 is treated as an alloy, with no charges. This lists ways in which its elements can be arranged on one framework, each relaxed, atoms and cell together. These energies come from a learned interatomic potential, not from DFT, and are for static structures at zero pressure.

Framework F2 was taken from state S4. In its cell of 44 atoms, Si, Cu and Zn share sites, which gives 1295193371835332970 arrangements. With the shared sites taken as alike it has space group C2, and 2 symmetry operations map the cell on itself. 1620 distinct ones were relaxed. A lattice cluster expansion proposed most of them, by importance sampling, but every energy is the potential's own. In 1051 the atoms left the framework as they relaxed.

The mean cell, in Å and degrees: a 5.996, b 10.404, c 10.252, α 66.0, β 90.5, γ 90.2
Every site is shared.
The shared sites:
1 0.190 0.179 0.687
2 0.787 0.932 0.905
3 0.749 0.786 0.345
4 0.224 0.589 0.574
5 0.721 0.013 0.496
6 0.270 0.740 0.760
7 0.729 0.762 0.768
8 0.275 0.999 0.486
9 0.502 0.380 0.625
10 0.505 0.132 0.867
11 0.474 0.973 0.713
12 0.471 0.234 0.464
13 0.511 0.024 0.268
14 0.524 0.779 0.547
15 0.979 0.803 0.541
16 0.985 0.028 0.297
17 0.007 0.213 0.449
18 0.017 0.955 0.693
19 0.796 0.577 0.558
20 0.263 0.801 0.345
21 0.775 0.169 0.668
22 0.215 0.941 0.915
23 0.243 0.657 0.208
24 0.783 0.432 0.424
25 0.813 0.318 0.805
26 0.219 0.093 0.059
27 0.721 0.515 0.004
28 0.270 0.235 0.238
29 0.719 0.242 0.254
30 0.272 0.500 0.990
31 0.510 0.875 0.120
32 0.996 0.863 0.140
33 0.480 0.457 0.222
34 0.480 0.726 0.981
35 0.530 0.532 0.773
36 0.527 0.291 0.012
37 0.986 0.305 0.036
38 0.980 0.558 0.792
39 0.018 0.707 0.977
40 0.012 0.443 0.207
41 0.786 0.083 0.061
42 0.217 0.341 0.817
43 0.756 0.653 0.193
44 0.213 0.447 0.433

Each line gives the elements on the shared sites in that order, the space group before relaxing if it isn't P1, the number of arrangements that symmetry makes the same as this one, the relaxed volume in Å³/atom, and the energy in meV per atom above the lowest state of Zn4Cu5Si2 that the search found. These are the 100 lowest of the 1620, in no order.

Zn Zn Zn Zn Zn Zn Zn Zn Cu Cu Cu Cu Cu Cu Cu Cu Cu Cu Si Si Si Si Zn Zn Zn Zn Zn Zn Cu Zn Cu Cu Cu Zn Cu Cu Cu Cu Cu Cu Si Si Si Si, ×2, 13.04, +19.8
Zn Zn Zn Zn Zn Zn Zn Zn Cu Cu Cu Cu Cu Zn Cu Cu Cu Cu Si Si Si Si Zn Zn Zn Cu Zn Zn Zn Zn Cu Cu Cu Cu Cu Cu Cu Cu Cu Cu Si Si Si Si, ×2, 13.03, +13.2
Zn Zn Cu Zn Zn Zn Zn Zn Cu Zn Cu Cu Cu Cu Cu Cu Cu Cu Si Si Si Si Zn Zn Zn Zn Zn Zn Zn Zn Cu Cu Cu Cu Cu Cu Cu Cu Cu Cu Si Si Si Si, ×2, 13.07, +21.4
Zn Zn Zn Zn Zn Zn Zn Zn Cu Cu Cu Cu Cu Cu Cu Cu Cu Cu Si Si Si Zn Zn Zn Zn Si Zn Zn Si Zn Cu Cu Cu Cu Cu Cu Cu Cu Cu Cu Zn Si Si Si, ×2, 13.02, +16.5
Zn Cu Zn Zn Zn Zn Zn Zn Cu Cu Cu Cu Cu Cu Cu Cu Cu Cu Si Si Si Si Zn Zn Zn Zn Zn Zn Zn Zn Zn Cu Cu Cu Cu Cu Cu Cu Cu Cu Si Si Si Si, ×2, 13.04, +12.3
Zn Zn Cu Zn Zn Zn Zn Zn Cu Cu Cu Cu Cu Cu Cu Cu Cu Cu Si Si Si Si Zn Zn Zn Zn Zn Zn Zn Zn Cu Cu Cu Cu Cu Cu Zn Cu Cu Cu Si Si Si Si, ×2, 13.04, +17.8
Zn Zn Zn Zn Zn Zn Zn Zn Cu Cu Cu Cu Cu Cu Cu Cu Cu Cu Si Si Si Si Zn Zn Zn Zn Zn Cu Zn Zn Cu Cu Cu Cu Zn Cu Cu Cu Cu Cu Si Si Si Si, ×2, 13.04, +18.5
Zn Zn Cu Zn Zn Zn Zn Zn Cu Cu Cu Cu Cu Cu Cu Cu Cu Cu Si Si Si Si Zn Zn Zn Zn Zn Zn Zn Zn Cu Cu Cu Cu Cu Cu Cu Cu Zn Cu Si Si Si Si, ×2, 13.03, +16.8
Zn Zn Zn Zn Zn Zn Zn Zn Cu Cu Cu Cu Cu Cu Cu Cu Cu Cu Si Zn Si Si Si Zn Zn Zn Zn Zn Zn Zn Cu Cu Cu Cu Cu Cu Cu Cu Cu Cu Si Si Si Si, ×2, 13.03, +19.2
Zn Zn Zn Zn Zn Zn Zn Zn Cu Cu Cu Cu Cu Cu Cu Cu Cu Cu Si Si Si Si Cu Zn Zn Zn Zn Zn Zn Zn Cu Cu Cu Cu Cu Cu Cu Cu Zn Cu Si Si Si Si, ×2, 13.03, +15.3
Zn Zn Zn Si Zn Zn Zn Zn Cu Cu Cu Cu Cu Cu Cu Cu Cu Cu Si Si Si Si Zn Zn Zn Zn Zn Zn Zn Zn Cu Cu Cu Cu Cu Cu Cu Cu Cu Cu Zn Si Si Si, ×2, 13.02, +16.3
Zn Zn Zn Cu Zn Zn Zn Zn Cu Cu Cu Cu Cu Cu Zn Cu Cu Cu Si Si Si Si Zn Zn Zn Zn Zn Zn Zn Zn Cu Cu Cu Cu Cu Cu Cu Cu Cu Cu Si Si Si Si, ×2, 13.02, +16.2
Zn Zn Zn Zn Zn Zn Zn Zn Cu Cu Cu Cu Cu Cu Cu Cu Cu Cu Si Si Si Si Zn Zn Zn Zn Zn Zn Zn Si Cu Cu Cu Cu Cu Cu Cu Cu Cu Cu Si Zn Si Si, ×2, 13.01, +13.5
Zn Zn Zn Zn Zn Zn Zn Zn Cu Cu Cu Cu Cu Cu Cu Cu Cu Cu Si Si Si Si Zn Zn Zn Zn Zn Zn Cu Zn Cu Cu Cu Cu Cu Cu Cu Cu Zn Cu Si Si Si Si, ×2, 13.05, +19.3
Zn Zn Zn Zn Zn Zn Zn Cu Cu Cu Cu Cu Zn Cu Cu Cu Cu Cu Si Si Si Si Zn Zn Zn Zn Zn Zn Zn Zn Cu Cu Cu Cu Cu Cu Cu Cu Cu Cu Si Si Si Si, ×2, 13.04, +17.9
Cu Zn Zn Zn Zn Zn Zn Zn Cu Cu Cu Cu Cu Cu Cu Cu Cu Cu Si Si Si Si Zn Zn Zn Zn Zn Zn Zn Zn Cu Cu Cu Cu Zn Cu Cu Cu Cu Cu Si Si Si Si, ×2, 13.02, +13.9
Zn Zn Zn Zn Zn Cu Zn Zn Cu Cu Cu Cu Cu Cu Zn Cu Cu Cu Si Si Si Si Zn Zn Zn Zn Zn Zn Zn Zn Cu Cu Cu Cu Cu Cu Cu Cu Cu Cu Si Si Si Si, ×2, 13.04, +14.6
Zn Zn Zn Zn Cu Zn Zn Zn Cu Cu Cu Cu Cu Cu Cu Cu Cu Cu Si Si Si Si Zn Zn Zn Zn Zn Zn Zn Zn Cu Zn Cu Cu Cu Cu Cu Cu Cu Cu Si Si Si Si, ×2, 13.06, +21.4
Zn Zn Zn Zn Zn Zn Zn Zn Cu Cu Cu Cu Cu Cu Cu Cu Cu Cu Si Si Si Si Zn Zn Zn Cu Zn Zn Zn Zn Cu Cu Cu Cu Cu Zn Cu Cu Cu Cu Si Si Si Si, ×2, 13.02, +13.0
Zn Zn Zn Cu Zn Zn Zn Zn Zn Cu Cu Cu Cu Cu Cu Cu Cu Cu Si Si Si Si Zn Zn Zn Zn Zn Zn Zn Zn Cu Cu Cu Cu Cu Cu Cu Cu Cu Cu Si Si Si Si, ×2, 13.06, +17.9
Zn Zn Cu Zn Zn Zn Zn Zn Cu Cu Cu Cu Cu Cu Cu Cu Cu Zn Si Si Si Si Zn Zn Zn Zn Zn Zn Zn Zn Cu Cu Cu Cu Cu Cu Cu Cu Cu Cu Si Si Si Si, ×2, 13.04, +18.1
Zn Cu Zn Zn Zn Zn Zn Zn Cu Cu Cu Cu Cu Cu Zn Cu Cu Cu Si Si Si Si Zn Zn Zn Zn Zn Zn Zn Zn Cu Cu Cu Cu Cu Cu Cu Cu Cu Cu Si Si Si Si, ×2, 13.03, +12.5
Si Zn Zn Zn Zn Zn Zn Zn Cu Cu Cu Cu Cu Cu Cu Cu Cu Cu Si Si Zn Si Zn Zn Zn Zn Zn Zn Zn Zn Cu Cu Cu Cu Cu Cu Cu Cu Cu Cu Si Si Si Si, ×2, 13.03, +19.3
Zn Cu Zn Zn Zn Zn Zn Zn Cu Cu Cu Cu Cu Cu Cu Cu Cu Cu Si Si Si Si Zn Zn Zn Zn Zn Zn Zn Zn Cu Cu Cu Cu Cu Cu Cu Cu Cu Zn Si Si Si Si, ×2, 13.03, +12.7
Zn Zn Zn Zn Zn Zn Zn Zn Zn Cu Cu Cu Cu Cu Cu Cu Cu Cu Si Si Si Si Zn Zn Zn Zn Cu Zn Zn Zn Cu Cu Cu Cu Cu Cu Cu Cu Cu Cu Si Si Si Si, ×2, 13.07, +19.5
Zn Zn Zn Zn Cu Zn Zn Zn Cu Cu Cu Cu Cu Cu Cu Zn Cu Cu Si Si Si Si Zn Zn Zn Zn Zn Zn Zn Zn Cu Cu Cu Cu Cu Cu Cu Cu Cu Cu Si Si Si Si, ×2, 13.04, +15.3
Zn Cu Zn Zn Zn Zn Zn Zn Cu Cu Cu Cu Cu Cu Cu Cu Cu Cu Si Si Si Si Zn Zn Zn Zn Zn Zn Zn Zn Cu Cu Cu Cu Cu Zn Cu Cu Cu Cu Si Si Si Si, ×2, 13.03, +14.6
Zn Zn Zn Zn Zn Zn Zn Zn Cu Cu Cu Cu Cu Cu Cu Cu Cu Cu Zn Si Si Si Zn Si Zn Zn Zn Zn Zn Zn Cu Cu Cu Cu Cu Cu Cu Cu Cu Cu Si Si Si Si, ×2, 13.02, +19.7
Zn Zn Zn Zn Zn Zn Zn Zn Cu Cu Cu Cu Zn Cu Cu Cu Cu Cu Si Si Si Si Zn Zn Zn Zn Zn Zn Cu Zn Cu Cu Cu Cu Cu Cu Cu Cu Cu Cu Si Si Si Si, ×2, 13.04, +17.9
Zn Zn Zn Zn Zn Cu Zn Zn Cu Cu Cu Cu Cu Cu Cu Cu Cu Cu Si Si Si Si Zn Zn Zn Zn Zn Zn Zn Zn Cu Cu Cu Cu Cu Cu Cu Zn Cu Cu Si Si Si Si, ×2, 13.05, +15.3
Cu Zn Zn Zn Zn Zn Zn Zn Cu Cu Cu Cu Cu Cu Cu Cu Cu Cu Si Si Si Si Zn Zn Zn Zn Zn Zn Zn Zn Cu Cu Cu Zn Cu Cu Cu Cu Cu Cu Si Si Si Si, ×2, 13.02, +14.8
Zn Zn Zn Zn Zn Zn Zn Si Cu Cu Cu Cu Cu Cu Cu Cu Cu Cu Si Si Si Si Zn Zn Zn Zn Zn Zn Zn Zn Cu Cu Cu Cu Cu Cu Cu Cu Cu Cu Si Si Zn Si, ×2, 13.02, +18.6
Zn Zn Zn Zn Zn Zn Cu Zn Cu Cu Cu Cu Cu Cu Cu Zn Cu Cu Si Si Si Si Zn Zn Zn Zn Zn Zn Zn Zn Cu Cu Cu Cu Cu Cu Cu Cu Cu Cu Si Si Si Si, ×2, 13.04, +18.9
Zn Zn Zn Zn Zn Cu Zn Zn Cu Cu Cu Cu Cu Cu Cu Cu Cu Cu Si Si Si Si Zn Zn Zn Zn Zn Zn Zn Zn Cu Cu Cu Cu Cu Zn Cu Cu Cu Cu Si Si Si Si, ×2, 13.05, +20.0
Zn Zn Zn Zn Zn Zn Zn Zn Cu Cu Cu Cu Cu Cu Cu Cu Cu Cu Si Si Si Si Zn Zn Zn Zn Cu Zn Zn Zn Cu Cu Cu Cu Cu Zn Cu Cu Cu Cu Si Si Si Si, ×2, 13.04, +16.6
Zn Zn Zn Zn Zn Zn Zn Zn Cu Cu Cu Cu Cu Cu Cu Cu Cu Cu Si Si Si Si Zn Zn Zn Cu Zn Zn Zn Zn Cu Cu Zn Cu Cu Cu Cu Cu Cu Cu Si Si Si Si, ×2, 13.03, +13.0
Zn Zn Zn Zn Zn Zn Cu Zn Cu Cu Cu Cu Cu Cu Cu Cu Cu Cu Si Si Si Si Zn Zn Zn Zn Zn Zn Zn Zn Cu Cu Cu Zn Cu Cu Cu Cu Cu Cu Si Si Si Si, ×2, 13.04, +18.1
Zn Zn Zn Zn Zn Zn Zn Zn Cu Cu Cu Cu Cu Cu Cu Cu Cu Cu Si Si Si Si Zn Zn Cu Zn Zn Zn Zn Zn Cu Cu Zn Cu Cu Cu Cu Cu Cu Cu Si Si Si Si, ×2, 13.02, +13.9
Zn Zn Zn Zn Zn Zn Zn Zn Cu Cu Cu Cu Zn Cu Cu Cu Cu Cu Si Si Si Si Zn Zn Zn Zn Zn Zn Zn Cu Cu Cu Cu Cu Cu Cu Cu Cu Cu Cu Si Si Si Si, ×2, 13.04, +19.3
Zn Zn Zn Zn Zn Zn Zn Si Cu Cu Cu Cu Cu Cu Cu Cu Cu Cu Si Si Si Si Zn Zn Zn Zn Zn Zn Zn Zn Cu Cu Cu Cu Cu Cu Cu Cu Cu Cu Si Zn Si Si, ×2, 13.02, +18.2
Zn Zn Zn Cu Zn Zn Zn Zn Cu Cu Cu Cu Cu Cu Cu Cu Cu Cu Si Si Si Si Zn Zn Zn Zn Zn Zn Zn Zn Cu Cu Cu Cu Cu Zn Cu Cu Cu Cu Si Si Si Si, ×2, 13.03, +19.9
Zn Zn Zn Zn Zn Zn Zn Zn Cu Cu Cu Cu Cu Cu Cu Zn Cu Cu Si Si Si Si Zn Zn Zn Zn Zn Cu Si Zn Cu Cu Cu Cu Cu Cu Cu Cu Cu Cu Zn Si Si Si, ×2, 13.03, +16.0
Zn Zn Zn Zn Zn Zn Zn Zn Cu Cu Cu Cu Cu Cu Cu Cu Cu Cu Si Si Si Si Zn Zn Zn Zn Cu Zn Zn Zn Cu Cu Cu Cu Cu Cu Cu Zn Cu Cu Si Si Si Si, ×2, 13.04, +15.6
Cu Zn Zn Zn Zn Zn Zn Zn Cu Cu Cu Cu Cu Cu Cu Zn Cu Cu Si Si Si Si Zn Zn Zn Zn Zn Zn Zn Zn Cu Cu Cu Cu Cu Cu Cu Cu Cu Cu Si Si Si Si, ×2, 13.03, +14.9
Zn Cu Zn Zn Zn Zn Zn Zn Cu Cu Cu Cu Cu Cu Cu Cu Cu Cu Si Si Si Si Zn Zn Cu Zn Zn Zn Zn Zn Cu Cu Cu Zn Cu Zn Cu Cu Cu Cu Si Si Si Si, ×2, 13.03, +20.2
Zn Zn Zn Zn Zn Zn Zn Zn Zn Cu Cu Cu Cu Cu Cu Cu Cu Cu Si Si Si Si Zn Zn Zn Cu Zn Zn Zn Zn Cu Cu Cu Cu Cu Cu Cu Cu Cu Cu Si Si Si Si, ×2, 13.06, +14.7
Cu Zn Zn Zn Zn Zn Zn Zn Cu Cu Cu Cu Cu Cu Cu Cu Cu Zn Si Si Si Si Zn Zn Zn Zn Zn Zn Zn Zn Cu Cu Cu Cu Cu Cu Cu Cu Cu Cu Si Si Si Si, ×2, 13.02, +14.0
Zn Zn Zn Zn Zn Zn Zn Zn Cu Cu Cu Cu Cu Cu Cu Cu Cu Cu Si Si Si Si Zn Zn Cu Zn Zn Zn Zn Zn Cu Cu Cu Zn Cu Cu Cu Cu Cu Cu Si Si Si Si, ×2, 13.02, +15.4
Zn Zn Zn Zn Zn Cu Zn Zn Cu Cu Cu Cu Cu Cu Cu Cu Cu Cu Si Si Si Si Zn Zn Zn Zn Zn Zn Zn Zn Cu Cu Cu Cu Zn Cu Cu Cu Cu Cu Si Si Si Si, ×2, 13.04, +16.3
Zn Zn Zn Zn Cu Zn Zn Zn Cu Cu Cu Cu Cu Zn Cu Cu Cu Cu Si Si Si Si Zn Zn Zn Zn Zn Zn Zn Zn Cu Cu Cu Cu Cu Cu Cu Cu Cu Cu Si Si Si Si, ×2, 13.04, +15.1
Cu Zn Zn Zn Zn Zn Zn Zn Cu Cu Cu Cu Cu Cu Cu Cu Cu Cu Si Si Si Si Zn Zn Zn Zn Zn Zn Zn Zn Cu Cu Cu Cu Cu Cu Cu Cu Cu Zn Si Si Si Si, ×2, 13.02, +13.2
Cu Zn Zn Zn Zn Zn Zn Zn Cu Cu Cu Cu Cu Cu Zn Cu Cu Cu Si Si Si Si Zn Zn Zn Zn Zn Zn Zn Zn Cu Cu Cu Cu Cu Cu Cu Cu Cu Cu Si Si Si Si, ×2, 13.02, +13.3
Zn Zn Zn Zn Zn Zn Zn Zn Cu Cu Cu Cu Cu Cu Cu Cu Cu Cu Si Si Si Si Zn Zn Cu Zn Cu Zn Zn Zn Cu Cu Cu Cu Cu Zn Cu Cu Cu Zn Si Si Si Si, ×2, 13.05, +20.3
Zn Zn Zn Zn Zn Zn Zn Zn Cu Cu Cu Cu Cu Cu Cu Cu Cu Cu Si Si Si Si Zn Zn Zn Zn Zn Zn Zn Cu Cu Cu Cu Cu Cu Cu Cu Zn Cu Cu Si Si Si Si, ×2, 13.04, +16.2
Zn Zn Zn Zn Zn Zn Zn Cu Cu Cu Cu Cu Cu Cu Cu Cu Cu Cu Si Si Si Si Zn Zn Zn Zn Zn Zn Zn Zn Zn Cu Cu Cu Cu Cu Cu Cu Cu Cu Si Si Si Si, ×2, 13.06, +17.7
Zn Zn Zn Zn Zn Zn Zn Zn Cu Cu Cu Cu Cu Cu Cu Cu Cu Cu Si Si Si Si Zn Zn Zn Zn Zn Zn Zn Cu Cu Cu Cu Cu Cu Zn Cu Cu Cu Cu Si Si Si Si, ×2, 13.04, +17.7
Zn Zn Zn Zn Zn Zn Cu Zn Zn Cu Cu Cu Cu Cu Cu Cu Cu Cu Si Si Si Si Zn Zn Zn Zn Zn Zn Zn Zn Cu Cu Cu Cu Cu Cu Cu Cu Cu Cu Si Si Si Si, ×2, 13.08, +19.4
Zn Zn Zn Zn Zn Zn Zn Zn Cu Cu Cu Cu Cu Zn Cu Cu Cu Cu Si Si Si Si Cu Zn Zn Zn Zn Zn Zn Zn Cu Cu Cu Cu Cu Cu Cu Cu Cu Cu Si Si Si Si, ×2, 13.03, +15.6
Zn Zn Zn Cu Zn Zn Zn Zn Cu Cu Cu Cu Zn Cu Cu Cu Cu Cu Si Si Si Si Zn Zn Zn Zn Zn Zn Zn Zn Cu Cu Cu Cu Cu Cu Cu Cu Cu Cu Si Si Si Si, ×2, 13.02, +19.0
Zn Zn Zn Zn Zn Zn Zn Zn Cu Cu Cu Cu Cu Cu Cu Cu Cu Cu Si Si Si Si Zn Zn Zn Cu Zn Zn Zn Zn Cu Cu Cu Cu Cu Cu Zn Cu Cu Cu Si Si Si Si, ×2, 13.02, +13.3
Zn Zn Zn Zn Zn Zn Zn Zn Cu Cu Cu Cu Cu Cu Cu Cu Cu Cu Si Si Si Si Zn Zn Zn Zn Zn Zn Cu Zn Cu Cu Cu Cu Cu Zn Cu Cu Cu Cu Si Si Si Si, ×2, 13.04, +18.0
Cu Zn Zn Zn Zn Zn Zn Zn Cu Cu Zn Cu Cu Cu Cu Cu Cu Cu Si Si Si Si Zn Zn Zn Zn Zn Zn Zn Zn Cu Cu Cu Cu Cu Cu Cu Cu Cu Cu Si Si Si Si, ×2, 13.02, +14.0
Zn Zn Zn Zn Cu Zn Zn Zn Cu Cu Cu Cu Cu Cu Cu Cu Cu Cu Si Si Si Si Zn Zn Zn Zn Zn Zn Zn Zn Cu Cu Cu Cu Cu Cu Cu Zn Cu Cu Si Si Si Si, ×2, 13.05, +18.1
Zn Zn Zn Zn Zn Zn Zn Zn Cu Cu Cu Cu Cu Cu Cu Cu Cu Cu Si Si Si Si Si Zn Zn Zn Zn Zn Zn Zn Cu Cu Cu Cu Cu Cu Cu Cu Cu Cu Si Si Zn Si, ×2, 13.02, +19.0
Zn Zn Zn Zn Zn Zn Zn Zn Cu Cu Cu Cu Cu Cu Cu Cu Cu Cu Si Si Si Si Zn Zn Zn Cu Zn Zn Zn Zn Cu Zn Cu Cu Cu Cu Cu Cu Cu Cu Si Si Si Si, ×2, 13.04, +15.5
Zn Zn Zn Zn Zn Zn Zn Si Cu Cu Cu Cu Cu Cu Cu Cu Cu Cu Si Si Si Zn Zn Zn Zn Zn Si Zn Zn Zn Cu Cu Cu Cu Cu Cu Cu Cu Cu Cu Si Si Zn Si, ×2, 13.01, +19.9
Zn Cu Zn Zn Zn Zn Zn Zn Cu Cu Cu Cu Zn Cu Cu Cu Cu Cu Si Si Si Si Zn Zn Zn Zn Zn Zn Zn Zn Cu Cu Cu Cu Cu Cu Cu Cu Cu Cu Si Si Si Si, ×2, 13.02, +14.5
Zn Zn Zn Zn Zn Zn Zn Zn Cu Cu Cu Cu Cu Cu Cu Cu Cu Cu Si Si Si Si Zn Zn Zn Zn Zn Zn Zn Zn Cu Cu Cu Cu Cu Cu Cu Cu Cu Cu Si Si Si Si, C2, ×1, 13.01, +6.0
Zn Zn Cu Zn Zn Zn Zn Zn Cu Cu Cu Cu Cu Cu Cu Cu Cu Cu Si Si Si Si Zn Zn Zn Zn Zn Zn Zn Zn Cu Cu Cu Cu Cu Zn Cu Cu Cu Cu Si Si Si Si, ×2, 13.03, +18.2
Cu Zn Zn Zn Zn Zn Zn Zn Cu Cu Cu Cu Cu Cu Cu Cu Cu Cu Si Si Si Si Zn Zn Zn Zn Zn Zn Zn Zn Zn Cu Cu Cu Cu Cu Cu Cu Cu Cu Si Si Si Si, ×2, 13.04, +14.3
Zn Zn Zn Zn Cu Zn Zn Zn Cu Cu Cu Cu Zn Cu Zn Cu Cu Cu Si Si Si Si Zn Zn Zn Cu Zn Zn Zn Zn Cu Cu Cu Cu Cu Cu Cu Cu Cu Cu Si Si Si Si, ×2, 13.04, +19.2
Zn Zn Zn Zn Zn Zn Zn Zn Cu Cu Cu Cu Cu Cu Cu Zn Cu Cu Si Si Si Si Zn Zn Zn Cu Zn Zn Zn Zn Cu Cu Cu Cu Cu Cu Cu Cu Cu Cu Si Si Si Si, ×2, 13.02, +12.7
Zn Zn Zn Zn Zn Zn Zn Zn Cu Cu Cu Cu Cu Cu Cu Cu Cu Cu Si Si Si Si Cu Zn Zn Zn Zn Zn Zn Zn Cu Cu Cu Cu Cu Cu Cu Zn Cu Cu Si Si Si Si, ×2, 13.03, +16.5
Zn Zn Zn Zn Zn Zn Zn Zn Cu Cu Cu Cu Cu Cu Cu Cu Cu Cu Si Si Si Si Zn Si Zn Zn Zn Zn Zn Zn Cu Cu Cu Cu Cu Cu Cu Cu Cu Cu Si Si Si Zn, ×2, 13.02, +19.8
Zn Zn Zn Zn Zn Zn Zn Zn Cu Cu Cu Cu Cu Cu Cu Cu Cu Cu Si Si Si Si Zn Cu Zn Zn Zn Zn Zn Zn Cu Cu Zn Cu Cu Cu Cu Cu Cu Cu Si Si Si Si, ×2, 13.02, +15.9
Zn Zn Zn Zn Zn Si Zn Zn Cu Cu Cu Cu Cu Cu Cu Cu Cu Cu Si Si Si Zn Zn Zn Zn Zn Zn Zn Zn Zn Cu Cu Cu Cu Cu Cu Cu Cu Cu Cu Si Si Si Si, ×2, 13.01, +8.1
Zn Zn Zn Zn Zn Zn Zn Zn Cu Cu Cu Cu Cu Cu Cu Cu Cu Cu Si Si Zn Si Zn Zn Zn Zn Zn Zn Zn Si Cu Cu Cu Cu Cu Cu Cu Cu Cu Cu Si Si Si Si, ×2, 13.02, +17.6
Zn Zn Si Zn Zn Zn Zn Zn Cu Cu Cu Cu Cu Cu Cu Cu Cu Cu Si Si Si Zn Zn Zn Zn Zn Zn Zn Zn Zn Cu Cu Cu Cu Cu Cu Cu Cu Cu Cu Si Si Si Si, ×2, 13.03, +20.2
Zn Zn Zn Cu Zn Zn Zn Zn Cu Cu Cu Cu Cu Cu Cu Cu Cu Cu Si Si Si Si Zn Zn Zn Zn Zn Zn Zn Zn Cu Cu Cu Zn Cu Cu Cu Cu Cu Cu Si Si Si Si, ×2, 13.03, +19.5
Zn Zn Cu Zn Zn Zn Zn Zn Cu Cu Cu Cu Cu Cu Zn Cu Cu Cu Si Si Si Si Zn Zn Zn Zn Zn Zn Zn Zn Cu Cu Cu Cu Cu Cu Cu Cu Cu Cu Si Si Si Si, ×2, 13.02, +14.3
Zn Zn Zn Zn Zn Zn Zn Zn Cu Cu Zn Cu Cu Cu Cu Cu Cu Cu Si Si Si Si Zn Zn Zn Zn Zn Zn Zn Cu Cu Cu Cu Cu Cu Cu Cu Cu Cu Cu Si Si Si Si, ×2, 13.05, +19.4
Zn Zn Zn Zn Zn Zn Zn Zn Cu Cu Cu Cu Cu Cu Zn Cu Cu Cu Si Si Si Si Cu Zn Zn Zn Zn Zn Zn Zn Cu Cu Cu Cu Cu Cu Cu Cu Cu Cu Si Si Si Si, ×2, 13.03, +15.4
Zn Zn Zn Cu Zn Zn Zn Zn Cu Cu Cu Cu Cu Cu Cu Cu Cu Cu Si Si Si Si Zn Zn Zn Zn Zn Zn Zn Zn Cu Cu Cu Cu Cu Cu Cu Cu Zn Cu Si Si Si Si, ×2, 13.03, +19.0
Zn Zn Zn Zn Zn Zn Si Zn Cu Cu Cu Cu Cu Cu Cu Cu Cu Cu Si Si Si Si Zn Zn Zn Zn Zn Zn Zn Zn Cu Cu Cu Cu Cu Cu Cu Cu Cu Cu Zn Si Si Si, ×2, 13.02, +16.3
Zn Zn Zn Zn Zn Zn Zn Zn Cu Cu Cu Cu Cu Cu Cu Cu Cu Cu Si Si Si Si Zn Zn Zn Zn Cu Zn Zn Zn Cu Cu Cu Cu Cu Cu Cu Cu Zn Cu Si Si Si Si, ×2, 13.04, +16.5
Zn Zn Zn Zn Zn Zn Zn Zn Cu Cu Cu Cu Cu Cu Cu Cu Cu Cu Si Si Si Si Zn Zn Zn Zn Zn Zn Zn Cu Zn Cu Cu Cu Cu Cu Cu Cu Cu Cu Si Si Si Si, ×2, 13.06, +18.0
Zn Zn Zn Zn Zn Zn Zn Zn Cu Cu Cu Cu Cu Cu Zn Cu Cu Cu Si Si Si Si Zn Zn Zn Zn Zn Zn Cu Zn Cu Cu Cu Cu Cu Cu Cu Cu Cu Cu Si Si Si Si, ×2, 13.05, +17.5
Zn Zn Zn Zn Cu Zn Zn Zn Cu Cu Cu Cu Cu Cu Zn Cu Cu Cu Si Si Si Si Zn Zn Zn Zn Zn Zn Zn Zn Cu Cu Cu Cu Cu Cu Cu Cu Cu Cu Si Si Si Si, ×2, 13.04, +14.0
Zn Cu Zn Zn Zn Zn Zn Zn Cu Cu Cu Cu Cu Cu Cu Cu Cu Cu Si Si Si Si Zn Zn Zn Zn Zn Zn Zn Zn Cu Cu Cu Zn Cu Cu Cu Cu Cu Cu Si Si Si Si, ×2, 13.02, +12.6
Zn Zn Zn Zn Zn Cu Zn Zn Cu Cu Cu Cu Cu Cu Cu Cu Cu Cu Si Si Si Si Zn Zn Zn Zn Zn Zn Zn Zn Cu Cu Cu Cu Cu Cu Cu Cu Zn Cu Si Si Si Si, ×2, 13.04, +17.1
Si Zn Zn Zn Zn Zn Zn Zn Cu Cu Cu Cu Cu Cu Cu Cu Cu Cu Si Si Si Si Zn Zn Zn Zn Zn Zn Zn Zn Cu Cu Cu Cu Cu Cu Cu Cu Cu Cu Si Zn Si Si, ×2, 13.04, +20.1
Zn Zn Zn Zn Zn Zn Zn Zn Cu Cu Cu Cu Cu Cu Cu Cu Cu Cu Si Si Si Si Zn Zn Zn Zn Cu Zn Zn Zn Cu Zn Cu Cu Cu Cu Cu Cu Cu Cu Si Si Si Si, ×2, 13.06, +21.0
Zn Zn Zn Zn Zn Zn Zn Zn Cu Cu Cu Cu Cu Cu Cu Cu Cu Cu Si Si Zn Si Zn Zn Zn Zn Zn Zn Si Zn Cu Cu Cu Cu Cu Cu Cu Cu Cu Cu Si Si Si Si, ×2, 13.02, +16.8
Zn Zn Zn Zn Zn Zn Cu Zn Cu Cu Cu Cu Cu Zn Cu Cu Cu Cu Si Si Si Si Zn Zn Zn Zn Zn Zn Zn Zn Cu Cu Cu Cu Cu Cu Cu Cu Cu Cu Si Si Si Si, ×2, 13.04, +15.8
Zn Zn Zn Zn Zn Zn Zn Zn Cu Cu Cu Cu Cu Cu Cu Cu Cu Cu Si Si Si Si Zn Zn Zn Zn Zn Zn Cu Zn Cu Cu Zn Cu Cu Cu Cu Cu Cu Cu Si Si Si Si, ×2, 13.04, +15.0
Zn Zn Zn Zn Zn Zn Zn Zn Cu Cu Cu Cu Cu Cu Cu Cu Cu Cu Si Si Si Si Zn Cu Zn Zn Zn Zn Zn Zn Cu Cu Cu Cu Cu Zn Cu Cu Cu Cu Si Si Si Si, ×2, 13.03, +20.3
Zn Zn Zn Cu Zn Zn Zn Zn Cu Cu Cu Cu Cu Cu Cu Zn Cu Cu Si Si Si Si Zn Zn Zn Zn Zn Zn Zn Zn Cu Cu Cu Cu Cu Cu Cu Cu Cu Cu Si Si Si Si, ×2, 13.02, +18.7
Zn Cu Zn Zn Zn Zn Zn Zn Cu Cu Cu Cu Cu Cu Cu Cu Cu Cu Si Si Si Si Zn Zn Zn Zn Zn Zn Zn Zn Cu Cu Cu Cu Cu Cu Zn Cu Cu Cu Si Si Si Si, ×2, 13.03, +14.7
Cu Zn Zn Zn Zn Zn Zn Zn Cu Cu Cu Cu Cu Cu Cu Cu Cu Cu Si Si Si Si Zn Zn Zn Zn Zn Zn Zn Zn Cu Cu Cu Cu Cu Zn Cu Cu Cu Cu Si Si Si Si, ×2, 13.03, +15.1
Zn Zn Zn Zn Zn Zn Zn Zn Cu Cu Cu Cu Cu Cu Cu Cu Cu Cu Si Si Si Si Zn Si Zn Zn Zn Zn Zn Zn Cu Cu Cu Cu Cu Cu Cu Cu Cu Cu Zn Si Si Si, ×2, 13.02, +16.4

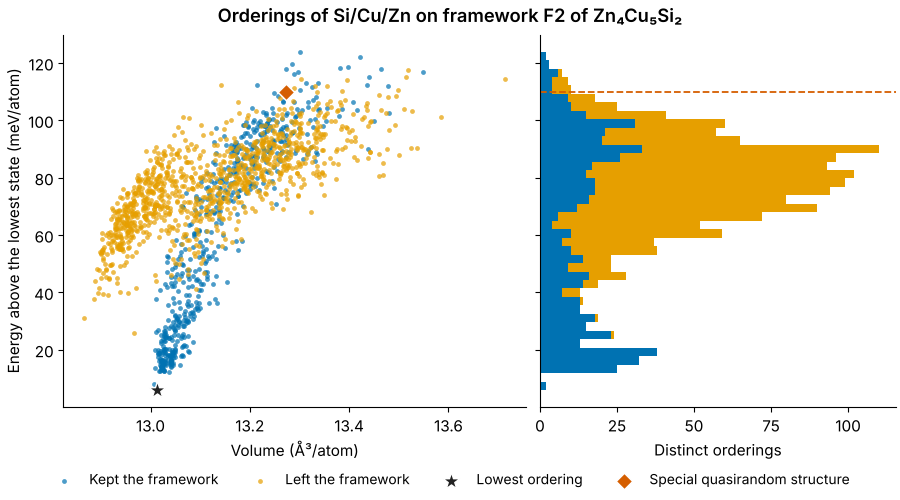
A sample of 1,620 orderings of Si/Cu/Zn in the 44-atom cell of framework F2, weighted towards low energies, lies from +6.0 to +124.0 meV/atom once relaxed. The special quasirandom structure lies at +110.1. In 1,051 the atoms left the framework.
